# The statistical mechanics of Mg5Sn4O2F14

The nominal charges in Mg5Sn4O2F14 are Mg +2, Sn +2, O -2 and F -1. This works out the orderings within each of its polymorphs, which polymorph is lowest at each temperature, and whether it would split into other compounds. These energies come from a learned interatomic potential, not from DFT, and are for static structures at zero pressure. Heights are in meV per atom above the lowest state that the search found. A structure is given by its space group, its conventional cell in Å and degrees, and one atom of each site, with its Wyckoff position and fractional coordinates. Wave vectors and meshes refer to the primitive cell that was calculated, which isn't always the one printed. An atom's neighbours are those within 1.2 times the distance of its nearest, with each distance scaled by the two atoms' covalent radii, and any within the sum of those radii.

## Exchanges

The energy in eV to exchange two atoms and relax, from the cheapest to the dearest exchange tried:
In S1, in a cell of 50 atoms: O with F, 0.33 to 1.81; Mg with Sn, 0.72 to 2.40.
In S29, in a cell of 50 atoms: O with F, 0.91 to 2.67; Mg with Sn, 1.33 to 3.02.
In S36, in a cell of 50 atoms: O with F, 0.62 to 2.05; Mg with Sn, 1.60 to 2.53.
In S41, in a cell of 50 atoms: O with F, 0.64 to 2.19; Mg with Sn, 1.18 to 2.64.
In S58, in a cell of 50 atoms: O with F, 0.56 to 1.88; Mg with Sn, 0.27 to 2.94.
In S69, in a cell of 50 atoms: O with F, 0.52 to 2.18; Mg with Sn, 0.61 to 2.17.
In S74, in a cell of 50 atoms: O with F, 0.80 to 2.00; Mg with Sn, 0.97 to 2.50.
In S75, in a cell of 50 atoms: O with F, 0.55 to 1.76; Mg with Sn, 1.73 to 3.07.

## Framework F1

Framework F1 was taken from state S1. In its cell of 50 atoms, O and F share sites, which gives 35960 arrangements. With the shared sites taken as alike it has space group P1, and 1 symmetry operations map the cell on itself. 1704 distinct ones were relaxed. A lattice cluster expansion proposed most of them, by importance sampling, but every energy is the potential's own. In 120 the atoms left the framework as they relaxed.

At 300 K, kT = 0.02585 eV. For F1, the 10 largest terms g exp(−ΔE/kT), with ΔE in eV for the cell of 50 atoms above its lowest ordering, and g the number of arrangements that an ordering stands for:
1 × exp(−0.0000/0.02585) = 1
1 × exp(−0.1702/0.02585) = 0.00138
1 × exp(−0.2042/0.02585) = 0.0003719
1 × exp(−0.2142/0.02585) = 0.0002516
1 × exp(−0.3760/0.02585) = 4.825e-07
1 × exp(−0.3817/0.02585) = 3.87e-07
1 × exp(−0.4184/0.02585) = 9.358e-08
1 × exp(−0.4739/0.02585) = 1.096e-08
1 × exp(−0.4823/0.02585) = 7.902e-09
1 × exp(−0.4960/0.02585) = 4.642e-09
The other 1694 orderings add 9.777e-09.
Z = 1.002, so F = −kT ln Z = -0.0001 eV for the cell, or 0.00 meV/atom. The mean ΔE is 0.0004 eV, so S = ln Z + ⟨ΔE⟩/kT = 0.002 + 0.014 = 0.016 k for the cell, against ln 35960 = 10.490 k for a random arrangement.

The lowest ordering of F1:
P1; a 5.429, b 9.800, c 13.064, α 89.8, β 84.8, γ 90.0
Mg 0.508 0.634 0.445
Mg 0.004 0.854 0.446
Mg 0.989 0.134 0.559
Mg 0.491 0.353 0.557
Mg 0.998 0.491 0.499
Mg 0.497 0.996 0.501
Mg 0.742 0.359 0.762
Mg 0.243 0.127 0.763
Mg 0.248 0.637 0.244
Mg 0.750 0.868 0.238
Sn 0.697 0.391 0.188
Sn 0.233 0.147 0.233
Sn 0.248 0.640 0.773
Sn 0.749 0.847 0.775
Sn 0.760 0.626 0.992
Sn 0.257 0.861 0.997
Sn 0.737 0.124 0.012
Sn 0.240 0.362 0.005
O 0.590 0.784 0.918
O 0.089 0.703 0.916
O 0.427 0.221 0.093
O 0.923 0.278 0.084
F 0.161 0.303 0.511
F 0.659 0.183 0.515
F 0.780 0.438 0.620
F 0.278 0.047 0.621
F 0.219 0.553 0.383
F 0.714 0.937 0.383
F 0.442 0.283 0.700
F 0.944 0.205 0.701
F 0.677 0.277 0.897
F 0.182 0.205 0.899
F 0.837 0.766 0.111
F 0.464 0.971 0.205
F 0.031 0.973 0.815
F 0.813 0.952 0.566
F 0.047 0.784 0.303
F 0.555 0.705 0.301
F 0.178 0.034 0.440
F 0.681 0.454 0.438
F 0.335 0.803 0.491
F 0.836 0.683 0.492
F 0.728 0.234 0.284
F 0.341 0.704 0.107
F 0.314 0.533 0.564
F 0.534 0.516 0.813
F 0.060 0.486 0.203
F 0.977 0.009 0.181
F 0.029 0.468 0.794
F 0.528 0.018 0.794
Mg has 5 or 6 F at 1.91–2.09 Å; Sn has 3 O/F at 2.00–2.20 Å.
Volume 13.85 Å³/atom. Energy 0.0 meV/atom.

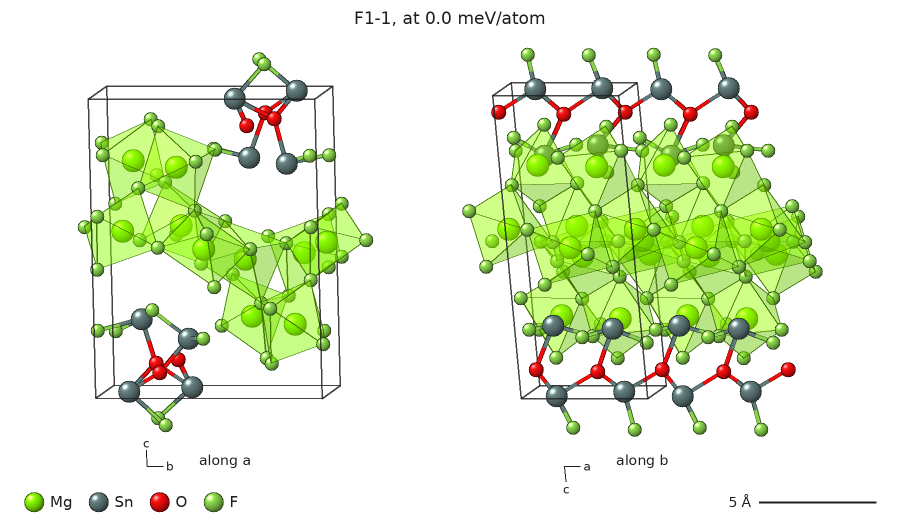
F1-1, at 0.0 meV/atom, seen along a (left) and along b (right), with its conventional cell outlined. Polyhedra are drawn round Mg.

The special quasirandom structure of F1, relaxed:
P1; a 5.457, b 9.764, c 12.857, α 91.4, β 94.5, γ 90.6
Mg 0.489 0.355 0.554
Mg 0.010 0.160 0.550
Mg 0.972 0.859 0.446
Mg 0.480 0.650 0.444
Mg 0.992 0.505 0.501
Mg 0.484 0.024 0.498
Mg 0.731 0.626 0.234
Mg 0.236 0.869 0.244
Mg 0.272 0.354 0.766
Mg 0.745 0.160 0.756
Sn 0.698 0.554 0.754
Sn 0.222 0.863 0.734
Sn 0.270 0.372 0.234
Sn 0.753 0.150 0.253
Sn 0.676 0.397 0.014
Sn 0.234 0.143 0.965
Sn 0.729 0.889 0.006
Sn 0.208 0.624 0.006
O 0.606 0.350 0.712
O 0.322 0.194 0.502
O 0.380 0.321 0.920
O 0.530 0.467 0.158
F 0.640 0.201 0.088
F 0.109 0.283 0.091
F 0.412 0.785 0.930
F 0.915 0.736 0.925
F 0.150 0.696 0.492
F 0.645 0.820 0.492
F 0.768 0.557 0.380
F 0.269 0.936 0.388
F 0.200 0.453 0.621
F 0.717 0.073 0.615
F 0.433 0.708 0.296
F 0.931 0.786 0.300
F 0.670 0.728 0.105
F 0.160 0.796 0.105
F 0.895 0.217 0.895
F 0.449 0.079 0.803
F 0.016 0.024 0.202
F 0.810 0.042 0.424
F 0.063 0.215 0.700
F 0.144 0.955 0.575
F 0.668 0.553 0.567
F 0.825 0.323 0.502
F 0.939 0.719 0.691
F 0.306 0.473 0.432
F 0.053 0.497 0.810
F 0.948 0.977 0.793
F 0.036 0.539 0.195
F 0.523 0.983 0.214
Mg has 4 to 6 O/F at 1.89–2.16 Å (uncounted ones from 2.17); Sn has 3 or 4 O/F at 2.01–2.40 Å (uncounted ones from 2.46).
Volume 13.65 Å³/atom. Energy +80.3 meV/atom.

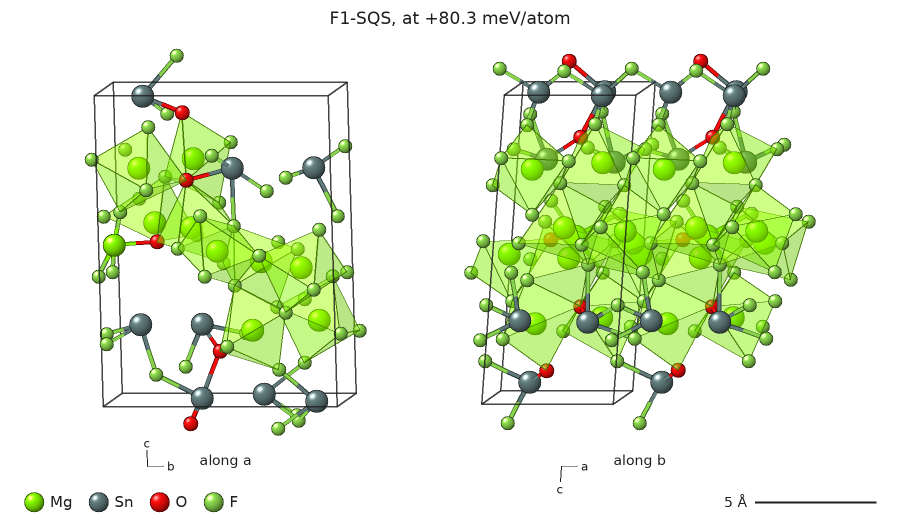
F1-SQS, at +80.3 meV/atom, seen along a (left) and along b (right), with its conventional cell outlined. Polyhedra are drawn round Mg where four to nine neighbours enclose it.

## Framework F2

Framework F2 was taken from state S69. In its cell of 50 atoms, O and F share sites, which gives 35960 arrangements. With the shared sites taken as alike it has space group P21/c, and 4 symmetry operations map the cell on itself. 566 distinct ones were relaxed. A lattice cluster expansion proposed most of them, by importance sampling, but every energy is the potential's own. In 261 the atoms left the framework as they relaxed.

At 300 K, kT = 0.02585 eV. For F2, the 10 largest terms g exp(−ΔE/kT), with ΔE in eV for the cell of 50 atoms above its lowest ordering, and g the number of arrangements that an ordering stands for:
1 × exp(−0.0000/0.02585) = 1
4 × exp(−0.5751/0.02585) = 8.726e-10
4 × exp(−0.5933/0.02585) = 4.307e-10
4 × exp(−0.6260/0.02585) = 1.218e-10
1.735 × exp(−0.6173/0.02585) = 7.412e-11
4 × exp(−0.8315/0.02585) = 4.292e-14
4 × exp(−0.9944/0.02585) = 7.871e-17
4 × exp(−1.0122/0.02585) = 3.954e-17
4 × exp(−1.0546/0.02585) = 7.684e-18
4 × exp(−1.0832/0.02585) = 2.542e-18
The other 556 orderings add 0.
Z = 1, so F = −kT ln Z = 0.0000 eV for the cell, or 0.00 meV/atom. The mean ΔE is 0.0000 eV, so S = ln Z + ⟨ΔE⟩/kT = 0.000 + 0.000 = 0.000 k for the cell, against ln 35960 = 10.490 k for a random arrangement.

At 900 K, kT = 0.07756 eV. For F2, the 10 largest terms g exp(−ΔE/kT), with ΔE in eV for the cell of 50 atoms above its lowest ordering, and g the number of arrangements that an ordering stands for:
1 × exp(−0.0000/0.07756) = 1
4 × exp(−0.5751/0.07756) = 0.002408
4 × exp(−0.5933/0.07756) = 0.001903
4 × exp(−0.6260/0.07756) = 0.001249
1.735 × exp(−0.6173/0.07756) = 0.0006065
4 × exp(−0.8315/0.07756) = 8.822e-05
4 × exp(−0.9944/0.07756) = 1.08e-05
4 × exp(−1.0122/0.07756) = 8.584e-06
4 × exp(−1.0546/0.07756) = 4.972e-06
4 × exp(−1.0832/0.07756) = 3.439e-06
The other 556 orderings add 1.655e-05.
Z = 1.006, so F = −kT ln Z = -0.0005 eV for the cell, or -0.01 meV/atom. The mean ΔE is 0.0038 eV, so S = ln Z + ⟨ΔE⟩/kT = 0.006 + 0.049 = 0.055 k for the cell, against ln 35960 = 10.490 k for a random arrangement.

For F2 against temperature: the mean energy and the free energy of the arrangements (meV/atom above the lowest state, without vibrations), their entropy and heat capacity (k per atom), the lowest ordering's share, and the Warren–Cowley parameters of nearest shared sites (O-F), which are negative where unlike neighbours are commoner than by chance. Where the atoms' sizes differ much, that shell can miss the longer bonds, and since the parameters are normalised by the overall composition they can then pass their usual bounds. An ordering's symmetry copies count as arrangements here. A random arrangement's entropy is 0.210 k per atom.
100 K: E +10.0, F +10.0, S 0.000, C 0.000, lowest 100%, α 0.57
200 K: E +10.0, F +10.0, S 0.000, C 0.000, lowest 100%, α 0.57
300 K: E +10.0, F +10.0, S 0.000, C 0.000, lowest 100%, α 0.57
450 K: E +10.0, F +10.0, S 0.000, C 0.000, lowest 100%, α 0.57
600 K: E +10.0, F +10.0, S 0.000, C 0.000, lowest 100%, α 0.57
750 K: E +10.0, F +10.0, S 0.000, C 0.002, lowest 100%, α 0.57
900 K: E +10.0, F +10.0, S 0.001, C 0.008, lowest 99%, α 0.57
1050 K: E +10.2, F +9.9, S 0.003, C 0.017, lowest 98%, α 0.57
1200 K: E +10.5, F +9.9, S 0.006, C 0.031, lowest 96%, α 0.56
1500 K: E +11.7, F +9.6, S 0.016, C 0.064, lowest 87%, α 0.52; 1.4% rests on samples worth 1 independent ones
1800 K: E +13.8, F +9.0, S 0.031, C 0.097, lowest 73%, α 0.47; 3.0% rests on samples worth 2 independent ones

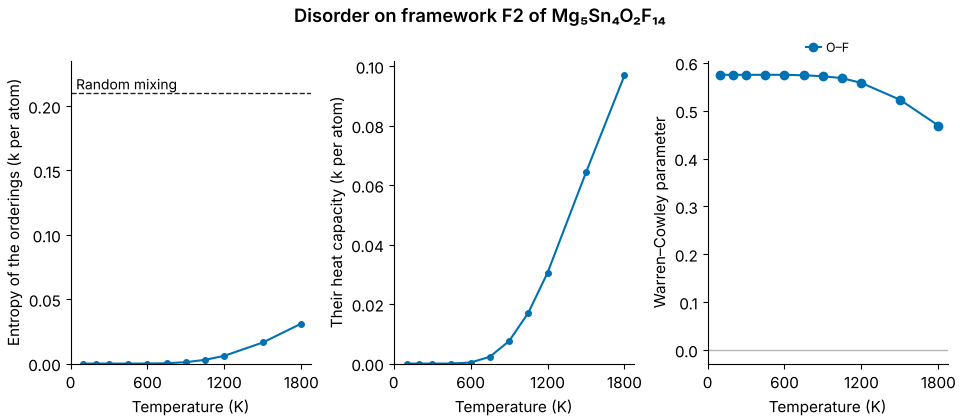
The orderings of framework F2 in equilibrium, without vibrations. Their entropy is 0.000 k per atom at 300 K and 0.001 at 900 K, against 0.210 for random mixing. A negative Warren–Cowley parameter means that unlike neighbours are commoner than by chance.

The lowest ordering of F2:
P1; a 5.396, b 9.834, c 12.814, α 90.0, β 88.2, γ 90.0
Mg 0.991 0.142 0.452
Mg 0.491 0.359 0.452
Mg 0.493 0.642 0.549
Mg 0.993 0.858 0.549
Mg 0.492 0.002 0.501
Mg 0.992 0.499 0.501
Mg 0.242 0.835 0.768
Mg 0.742 0.666 0.768
Mg 0.748 0.167 0.233
Mg 0.248 0.334 0.233
Sn 0.225 0.880 0.220
Sn 0.725 0.620 0.220
Sn 0.753 0.126 0.786
Sn 0.254 0.374 0.786
Sn 0.264 0.119 0.982
Sn 0.764 0.381 0.982
Sn 0.293 0.624 0.016
Sn 0.794 0.877 0.016
O 0.034 0.259 0.907
O 0.534 0.242 0.907
O 0.074 0.769 0.091
O 0.574 0.732 0.091
F 0.652 0.813 0.505
F 0.186 0.431 0.377
F 0.298 0.932 0.624
F 0.153 0.687 0.505
F 0.686 0.070 0.377
F 0.829 0.312 0.495
F 0.917 0.812 0.692
F 0.417 0.689 0.692
F 0.014 0.732 0.865
F 0.515 0.770 0.865
F 0.469 0.220 0.140
F 0.970 0.282 0.141
F 0.817 0.041 0.565
F 0.317 0.460 0.565
F 0.572 0.314 0.309
F 0.072 0.187 0.309
F 0.669 0.541 0.437
F 0.169 0.959 0.437
F 0.798 0.569 0.624
F 0.329 0.188 0.495
F 0.419 0.717 0.294
F 0.919 0.784 0.294
F 0.974 0.272 0.704
F 0.474 0.228 0.703
F 0.806 0.996 0.164
F 0.306 0.505 0.164
F 0.256 0.011 0.832
F 0.757 0.490 0.832
Mg has 6 F at 1.92–2.10 Å; Sn has 3 or 4 O/F at 2.07–2.56 Å (uncounted ones from 2.54).
Volume 13.59 Å³/atom. Energy +10.0 meV/atom.

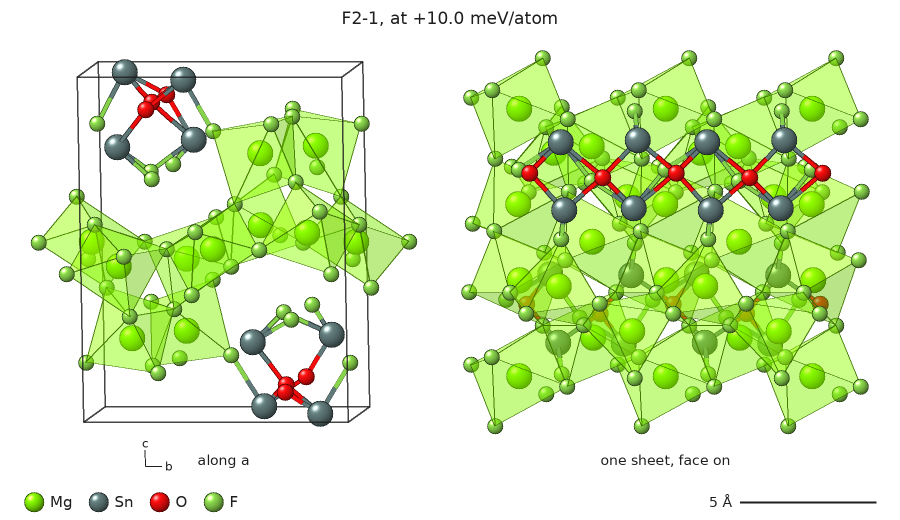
F2-1, at +10.0 meV/atom, seen along a (left) and as one sheet, face on (right), with its conventional cell outlined. Polyhedra are drawn round Mg.

The special quasirandom structure of F2, relaxed:
P1; a 5.539, b 10.062, c 12.717, α 94.2, β 91.0, γ 91.5
Mg 0.941 0.151 0.525
Mg 0.469 0.333 0.532
Mg 0.505 0.625 0.459
Mg 0.046 0.819 0.510
Mg 0.501 0.001 0.507
Mg 0.989 0.490 0.507
Mg 0.743 0.816 0.259
Mg 0.228 0.664 0.252
Mg 0.292 0.169 0.755
Mg 0.798 0.348 0.754
Sn 0.663 0.928 0.738
Sn 0.173 0.598 0.733
Sn 0.262 0.054 0.270
Sn 0.823 0.379 0.225
Sn 0.695 0.164 0.009
Sn 0.175 0.427 0.995
Sn 0.666 0.641 0.995
Sn 0.193 0.928 0.998
O 0.871 0.342 0.056
O 0.927 0.473 0.657
O 0.415 0.024 0.659
O 0.622 0.177 0.483
F 0.352 0.251 0.025
F 0.948 0.772 0.943
F 0.450 0.799 0.932
F 0.384 0.801 0.500
F 0.591 0.932 0.362
F 0.837 0.667 0.496
F 0.130 0.309 0.489
F 0.048 0.799 0.347
F 0.561 0.665 0.315
F 0.932 0.694 0.164
F 0.431 0.793 0.167
F 0.605 0.229 0.849
F 0.091 0.301 0.848
F 0.164 0.035 0.444
F 0.662 0.446 0.447
F 0.468 0.320 0.684
F 0.981 0.190 0.675
F 0.338 0.533 0.570
F 0.832 0.954 0.560
F 0.185 0.557 0.386
F 0.552 0.740 0.695
F 0.068 0.763 0.656
F 0.080 0.241 0.264
F 0.621 0.201 0.182
F 0.228 0.029 0.862
F 0.757 0.505 0.865
F 0.919 0.969 0.205
F 0.237 0.490 0.171
Mg has 4 to 6 O/F at 1.87–2.14 Å (uncounted ones from 2.18); Sn has 2 to 4 O/F at 2.00–2.54 Å (uncounted ones from 2.34).
Volume 14.13 Å³/atom. Energy +123.1 meV/atom.

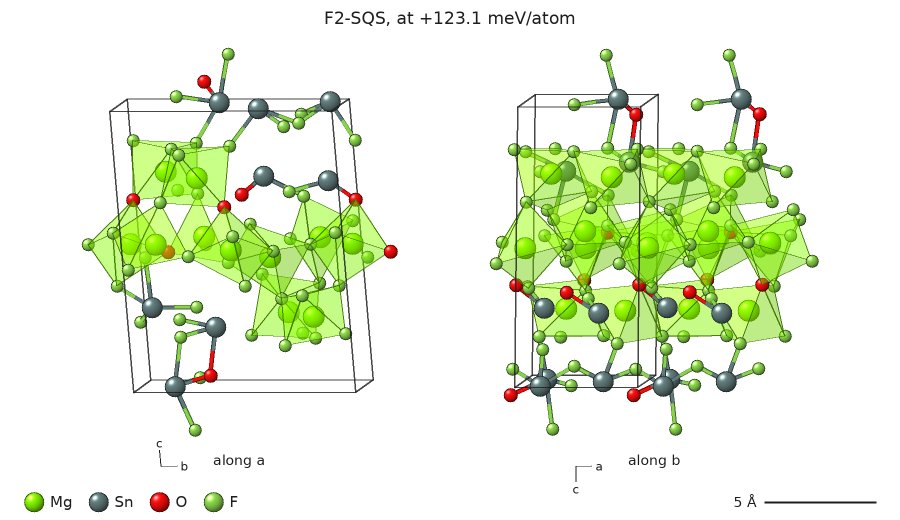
F2-SQS, at +123.1 meV/atom, seen along a (left) and along b (right), with its conventional cell outlined. Polyhedra are drawn round Mg.

## Framework F3

Framework F3 was taken from state S75. In its cell of 50 atoms, O and F share sites, which gives 35960 arrangements. With the shared sites taken as alike it has space group P1, and 2 symmetry operations map the cell on itself. 694 distinct ones were relaxed. A lattice cluster expansion proposed most of them, by importance sampling, but every energy is the potential's own. In 22 the atoms left the framework as they relaxed.

At 300 K, kT = 0.02585 eV. For F3, the 10 largest terms g exp(−ΔE/kT), with ΔE in eV for the cell of 50 atoms above its lowest ordering, and g the number of arrangements that an ordering stands for:
1 × exp(−0.0000/0.02585) = 1
2 × exp(−0.4706/0.02585) = 2.48e-08
2 × exp(−0.5474/0.02585) = 1.271e-09
2 × exp(−0.5831/0.02585) = 3.202e-10
2 × exp(−0.6435/0.02585) = 3.095e-11
1 × exp(−0.6691/0.02585) = 5.749e-12
2 × exp(−0.6922/0.02585) = 4.705e-12
4.114 × exp(−0.7235/0.02585) = 2.879e-12
2 × exp(−0.7440/0.02585) = 6.344e-13
2 × exp(−0.7719/0.02585) = 2.156e-13
The other 684 orderings add 3.799e-13.
Z = 1, so F = −kT ln Z = 0.0000 eV for the cell, or 0.00 meV/atom. The mean ΔE is 0.0000 eV, so S = ln Z + ⟨ΔE⟩/kT = 0.000 + 0.000 = 0.000 k for the cell, against ln 35960 = 10.490 k for a random arrangement.

At 900 K, kT = 0.07756 eV. For F3, the 10 largest terms g exp(−ΔE/kT), with ΔE in eV for the cell of 50 atoms above its lowest ordering, and g the number of arrangements that an ordering stands for:
1 × exp(−0.0000/0.07756) = 1
2 × exp(−0.4706/0.07756) = 0.004629
2 × exp(−0.5474/0.07756) = 0.00172
2 × exp(−0.5831/0.07756) = 0.001086
2 × exp(−0.6435/0.07756) = 0.0004984
4.114 × exp(−0.7235/0.07756) = 0.0003652
2 × exp(−0.6922/0.07756) = 0.000266
1 × exp(−0.6691/0.07756) = 0.0001791
2 × exp(−0.7440/0.07756) = 0.0001364
2 × exp(−0.7719/0.07756) = 9.519e-05
The other 684 orderings add 0.0006397.
Z = 1.01, so F = −kT ln Z = -0.0007 eV for the cell, or -0.01 meV/atom. The mean ΔE is 0.0053 eV, so S = ln Z + ⟨ΔE⟩/kT = 0.010 + 0.069 = 0.078 k for the cell, against ln 35960 = 10.490 k for a random arrangement.

For F3 against temperature: the mean energy and the free energy of the arrangements (meV/atom above the lowest state, without vibrations), their entropy and heat capacity (k per atom), the lowest ordering's share, and the Warren–Cowley parameters of nearest shared sites (O-F), which are negative where unlike neighbours are commoner than by chance. Where the atoms' sizes differ much, that shell can miss the longer bonds, and since the parameters are normalised by the overall composition they can then pass their usual bounds. An ordering's symmetry copies count as arrangements here. A random arrangement's entropy is 0.210 k per atom.
100 K: E +12.1, F +12.1, S 0.000, C 0.000, lowest 100%, α 0.36
200 K: E +12.1, F +12.1, S 0.000, C 0.000, lowest 100%, α 0.36
300 K: E +12.1, F +12.1, S 0.000, C 0.000, lowest 100%, α 0.36
450 K: E +12.1, F +12.1, S 0.000, C 0.000, lowest 100%, α 0.36
600 K: E +12.1, F +12.1, S 0.000, C 0.001, lowest 100%, α 0.36
750 K: E +12.2, F +12.1, S 0.000, C 0.003, lowest 100%, α 0.36
900 K: E +12.2, F +12.1, S 0.002, C 0.010, lowest 99%, α 0.36
1050 K: E +12.5, F +12.1, S 0.004, C 0.025, lowest 97%, α 0.36
1200 K: E +12.9, F +12.0, S 0.009, C 0.049, lowest 94%, α 0.36
1500 K: E +15.1, F +11.6, S 0.027, C 0.121, lowest 80%, α 0.34; 3.9% rests on samples worth 6 independent ones
1800 K: E +19.1, F +10.5, S 0.055, C 0.181, lowest 59%, α 0.29; 12% rests on samples worth 11 independent ones

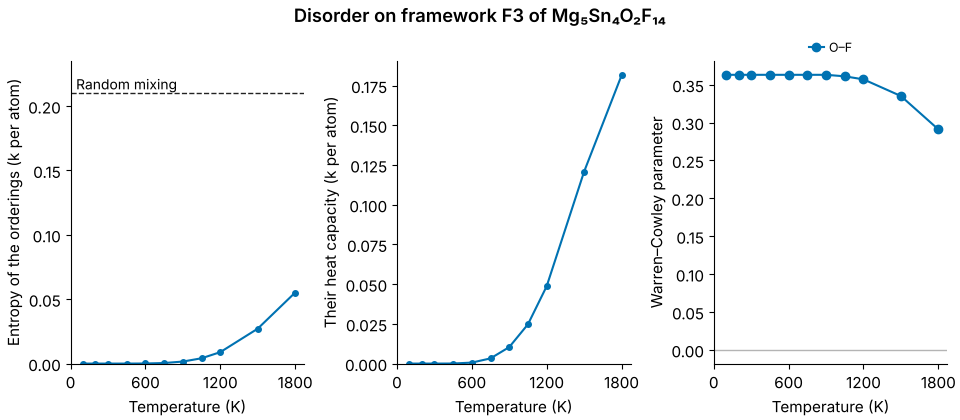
The orderings of framework F3 in equilibrium, without vibrations. Their entropy is 0.000 k per atom at 300 K and 0.002 at 900 K, against 0.210 for random mixing. A negative Warren–Cowley parameter means that unlike neighbours are commoner than by chance.

The lowest ordering of F3:
P1; a 5.147, b 5.401, c 12.367, α 90.2, β 93.2, γ 92.8
Mg 0.263 0.278 0.355
Mg 0.778 0.202 0.491
Mg 0.710 0.191 0.960
Mg 0.233 0.293 0.082
Mg 0.214 0.720 0.958
Sn 0.702 0.675 0.711
Sn 0.145 0.199 0.716
Sn 0.687 0.805 0.222
Sn 0.179 0.727 0.533
O 0.940 0.453 0.617
O 0.896 0.949 0.612
F 0.032 0.004 0.413
F 0.942 0.476 0.011
F 0.569 0.080 0.341
F 0.103 0.219 0.217
F 0.425 0.287 0.509
F 0.358 0.653 0.113
F 0.516 0.897 0.913
F 0.825 0.235 0.810
F 0.564 0.137 0.109
F 0.036 0.013 0.006
F 0.447 0.591 0.326
F 0.975 0.476 0.412
F 0.046 0.731 0.811
F 0.395 0.392 0.942
Mg has 6 O/F at 1.87–2.18 Å; Sn has 3 or 4 O/F at 2.09–2.37 Å.
Volume 13.71 Å³/atom. Energy +12.1 meV/atom.

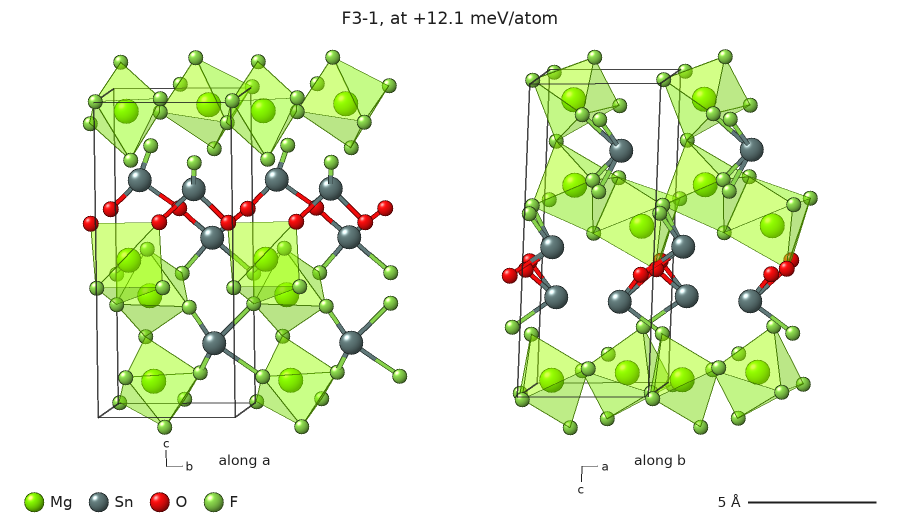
F3-1, at +12.1 meV/atom, seen along a (left) and along b (right), with its conventional cell outlined. Polyhedra are drawn round Mg.

The special quasirandom structure of F3, relaxed:
P1; a 7.434, b 7.619, c 12.531, α 91.9, β 92.3, γ 93.8
Mg 0.742 0.998 0.653
Mg 0.480 0.688 0.486
Mg 0.548 0.753 0.041
Mg 0.736 0.042 0.917
Mg 0.533 0.259 0.036
Mg 0.247 0.499 0.652
Mg 0.007 0.216 0.513
Mg 0.044 0.251 0.032
Mg 0.236 0.544 0.925
Mg 0.038 0.765 0.049
Sn 0.348 0.968 0.262
Sn 0.884 0.977 0.262
Sn 0.266 0.061 0.753
Sn 0.447 0.196 0.533
Sn 0.802 0.481 0.280
Sn 0.254 0.479 0.211
Sn 0.749 0.560 0.803
Sn 0.992 0.710 0.511
O 0.496 0.067 0.668
O 0.215 0.243 0.629
O 0.105 0.871 0.199
O 0.120 0.514 0.075
F 0.315 0.772 0.379
F 0.081 0.063 0.393
F 0.986 0.959 0.592
F 0.296 0.784 0.989
F 0.726 0.753 0.695
F 0.845 0.075 0.788
F 0.654 0.876 0.508
F 0.504 0.154 0.891
F 0.293 0.219 0.095
F 0.446 0.720 0.182
F 0.655 0.788 0.899
F 0.967 0.998 0.998
F 0.267 0.735 0.577
F 0.599 0.352 0.185
F 0.604 0.009 0.061
F 0.822 0.272 0.378
F 0.596 0.550 0.379
F 0.485 0.492 0.583
F 0.790 0.280 0.992
F 0.341 0.566 0.789
F 0.124 0.449 0.482
F 0.994 0.656 0.893
F 0.790 0.713 0.093
F 0.967 0.214 0.186
F 0.144 0.307 0.896
F 0.479 0.501 0.997
F 0.000 0.576 0.659
F 0.786 0.226 0.583
Mg has 5 or 6 O/F at 1.85–2.23 Å (uncounted ones from 2.29); Sn has 1 to 4 O/F at 1.98–2.30 Å (uncounted ones from 2.30).
Volume 14.14 Å³/atom. Energy +61.6 meV/atom.

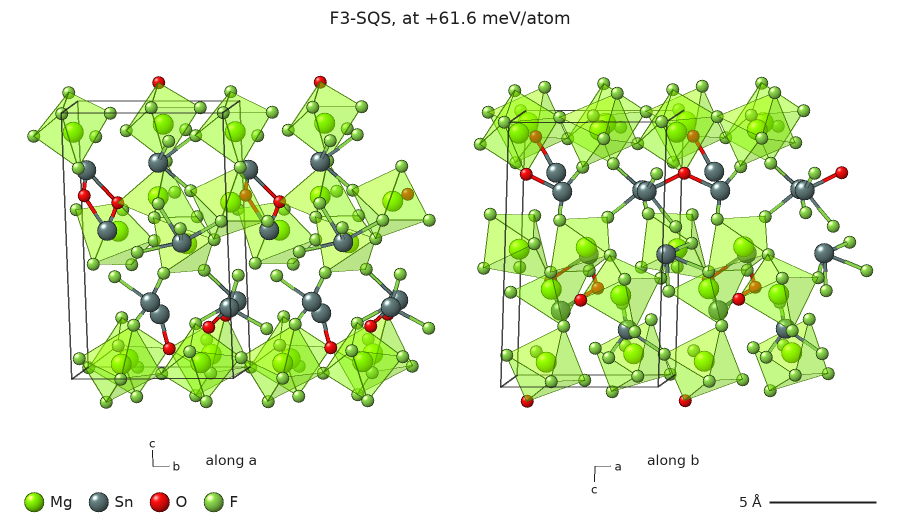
F3-SQS, at +61.6 meV/atom, seen along a (left) and along b (right), with its conventional cell outlined. Polyhedra are drawn round Mg.

## Competing phases

84 phases of these elements were relaxed in the same potential. They are known or predicted structures, some with an element swapped. The lowest mixture of them with the composition Mg5Sn4O2F14, by shares of the atoms, with formation energies in eV per atom:
0.6000 of MgF2 (P42/mnm), -3.8639
0.2400 of SnF2 (C2/c), -2.3399
0.1200 of SnO2 (P42/mnm), -1.9610
0.0400 of Sn (Fd-3m), 0.0000
The mixture's formation energy is -3.1153 and that of the lowest state of Mg5Sn4O2F14 is -3.0460 eV per atom, so the crystal lies 69.2 meV/atom above the mixture at 0 K, without zero-point energy. At 0 K in this potential, Mg5Sn4O2F14 is unstable against decomposition into MgF2, SnF2, SnO2 and Sn. A competing phase that the list lacks would raise that height.

Other phases, with the space group that each started in, its formation energy in eV per atom and its height in meV per atom above that mixture's plane:
Sn4OF6 (P212121) -2.181, +1
SnF2 (P212121) -2.338, +2
SnF2 (P41212) -2.338, +2
MgF2 (Pbcn) -3.856, +8
Sn2OF2 (C2/m) -1.984, +8
SnO2 (Pbcn) -1.950, +11
Sn7F16 (C2/c) -2.426, +16
MgSn2F6 (P21/c) -2.821, +27
MgSnF4 (P-1) -3.072, +30
Sn5F12 (P21/c) -2.447, +31
Sn5O6 (P21/c) -1.571, +33
Sn (I41/amd) 0.037, +36
Sn3F8 (P21/c) -2.513, +40
SnO (P4/nmm) -1.431, +40
SnO (Cmce) -1.431, +40
Sn3O4 (P42/mbc) -1.638, +43
Sn3O4 (Pbam) -1.638, +43
MgSnF4 (C2) -3.056, +46
SnO (Pca21) -1.421, +49
Mg2SnF6 (P-31m) -3.294, +62
MgF2 (Pa-3) -3.802, +62
MgSnF6 (R-3) -3.142, +62
Sn (Pm-3n) 0.063, +63
MgSn2F6 (P-1) -2.784, +64
MgSnF6 (Fm-3m) -3.132, +72
Sn2O3 (R-3) -1.689, +76
Sn3O2F2 (Pnma) -1.767, +77
Sn2OF2 (P42/nmc) -1.910, +82
Sn (I4/mmm) 0.085, +85
SnF3 (C2/c) -2.539, +94
SnF3 (P42/mcm) -2.524, +108
Sn2OF5 (C2/m) -2.451, +110
SnF3 (Fm-3m) -2.507, +125
SnF3 (P-1) -2.496, +136
MgSn2O5 (Cmcm) -2.180, +230
SnF4 (I4/mmm) -2.552, +256
MgSnO3 (R-3) -2.407, +272
Mg2Sn3O8 (P63mc) -2.240, +274
SnF4 (Cc) -2.486, +322
MgSnO3 (Pnma) -2.345, +334
Mg2SnO4 (P4122) -2.614, +373
Mg2SnO4 (Imma) -2.602, +385
Mg3Sn2O7 (Cmc21) -2.461, +398
Mg2SnO4 (Fd-3m) -2.579, +408
Mg2SnO4 (Pbam) -2.571, +417
MgO (Fm-3m) -3.095, +662
MgO (P63/mmc) -3.048, +709
MgO (P63/mmc) -3.026, +731
MgO (R-3m) -3.025, +732
SnO2F5 (C2) -1.583, +1346
MgO2 (Pa-3) -1.981, +1504
Mg9Sn5 (R3) -0.238, +2701
Mg9Sn5 (R-3) -0.238, +2701
Mg9Sn5 (P63/m) -0.237, +2702
Mg2Sn (Fm-3m) -0.278, +2770
O2 (C2/m) 0.000, +2942
O2 (P41212) 0.003, +2944
O2F (P1) 0.054, +3185
OF (P1) 0.047, +3273
Mg3Sn (Pm-3m) -0.154, +3275
Mg3Sn (P63/mmc) -0.128, +3301
OF2 (Pnma) 0.077, +3397
OF3 (P1) 0.064, +3432
F2 (C2/c) 0.000, +3510
F2 (Cmce) 0.001, +3510
F2 (C2/m) 0.002, +3512
Mg7Sn (I4/mmm) -0.061, +3940
Mg7Sn (P-6m2) -0.051, +3950
Mg8Sn (I4/mmm) -0.047, +4017
Mg15Sn (P-6m2) -0.024, +4262
Mg (P63/mmc) 0.000, +4572
Mg (P63/mmc) 0.007, +4579
Mg (Im-3m) 0.030, +4602
Mg (I4/mmm) 0.030, +4602

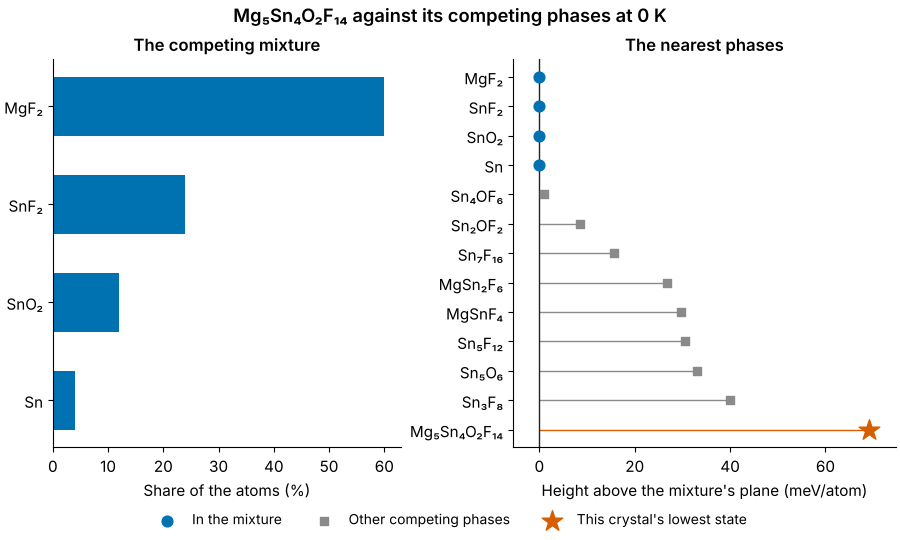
At 0 K the lowest state of Mg5Sn4O2F14 lies 69.2 meV/atom above the lowest mixture of the competing phases that were tried, which by shares of the atoms is 60% MgF2, 24% SnF2, 12% SnO2 and 4.0% Sn. On the right, the lowest form of each nearby phase is set against a plane through the mixture's energies.

## The polymorphs against temperature

A polymorph is one ordered structure, or one framework with all its orderings, and states of nearly the same structure count as one. Its free energy is its static energy, with the free energy of its own orderings if it has any, plus harmonic vibrations, which for a framework are interpolated between those of up to three orderings. The symmetry copies of a framework's lowest ordering don't count as entropy in it, though some may remain where its symmetry wasn't found. Polymorphs don't mix: at each temperature the crystal takes the one of lowest free energy. The harmonic estimate flatters floppy frameworks, above all when hot, and knows nothing of melting. Orderings are worked out for only a few frameworks at most, so any other polymorph has no entropy of mixing, and its free energy is an upper bound.

The polymorphs in order of free energy at 300 K, with the space group (at a tolerance of its own, so it can differ from the other tables') and the volume in Å³/atom of the lowest state, and the energy in meV per atom above the products: static, and then the free energy at 100, 300, 600 and 900 K:
F1, P1, 13.85: +69.2; +65.9, +64.7, +63.9, +62.7 (orderings of one framework)
S29, P21, 13.72: +77.1; +73.7, +72.6, +72.0, +71.3
F2, Pc, 13.59: +79.2; +75.3, +73.6, +71.9, +70.2 (orderings of one framework)
S58, P1, 13.79: +80.1; +76.9, +75.8, +75.1, +74.4 (orderings of one framework, which takes in F3)
S79, P1, 13.91: +82.0; +78.5, +77.0, +75.7, +74.4
S93, P1, 13.98: +82.7; +79.0, +77.6, +76.4, +75.1
S104, P1, 13.86: +83.6; +80.0, +78.4, +77.1, +75.6
S101, P1, 13.74: +83.4; +80.1, +78.8, +77.8, +76.8
S135, P1, 13.99: +85.2; +81.3, +78.9, +76.2, +73.5
S111, P1, 13.85: +84.0; +80.5, +79.1, +78.0, +76.9
S142, P1, 13.83: +85.5; +82.1, +80.8, +80.0, +79.0 (vibrations borrowed from the most alike state)
S143, P1, 13.89: +85.7; +82.5, +81.3, +80.7, +79.9 (vibrations borrowed from the most alike state)
S151, P1, 13.88: +86.3; +82.9, +81.4, +80.3, +79.0
S178, P1, 13.91: +87.5; +83.8, +82.0, +80.2, +78.4 (vibrations borrowed from the most alike state)
S508, P1, 14.96: +96.8; +92.5, +88.7, +84.0, +79.2
S768, P1, 16.48: +103.3; +100.2, +98.2, +96.5, +94.8

Would Mg5Sn4O2F14 split into other compounds? At each temperature in K, its lowest polymorph, that polymorph's free energy in meV per atom above the products', so that it splits where this is positive, and the reaction:
0 (static): S1, +69.2; Mg5Sn4O2F14 → 5 MgF2 + 2 SnF2 + SnO2 + Sn
100: F1, +65.9; 3 Mg5Sn4O2F14 → 15 MgF2 + 2 SnO2 + 2 Sn + 2 Sn4OF6
200: F1, +65.2; 3 Mg5Sn4O2F14 → 15 MgF2 + 2 SnO2 + 2 Sn + 2 Sn4OF6
300: F1, +64.7; Mg5Sn4O2F14 → 5 MgF2 + 2 Sn2OF2
450: F1, +64.4; Mg5Sn4O2F14 → 5 MgF2 + 2 Sn2OF2
600: F1, +63.9; Mg5Sn4O2F14 → 5 MgF2 + 2 Sn2OF2
750: F1, +63.4; Mg5Sn4O2F14 → 5 MgF2 + 2 Sn2OF2
900: F1, +62.7; Mg5Sn4O2F14 → 5 MgF2 + 2 Sn2OF2

In this potential, at 100 and 200 K Mg5Sn4O2F14 is unstable, and would split into MgF2, Sn, Sn4OF6 and SnO2; at 300, 450, 600, 750 and 900 K it is unstable, and would split into MgF2 and Sn2OF2. The products are the lowest mixture of the competing phases at each temperature, as ordered harmonic solids or ideal gases at 1 bar. There are no liquids, so a temperature at which a gas appears is rough. They form no solid solutions, which flatters a hot crystal. Nothing here says how fast it would split. SnF2 had over 1% of imaginary modes in a small supercell, which were counted as real, so the products' free energy is rough. At 300 K, the form of Sn2OF2 that is used had over 1% of imaginary modes in a small supercell, so the products' free energy is rough.

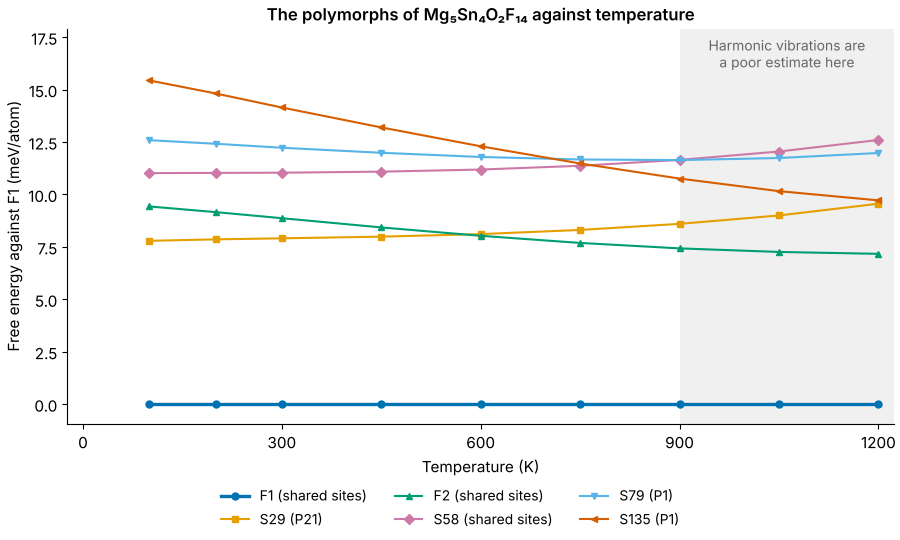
The free energies of the 6 polymorphs that come nearest to the lowest at some temperature up to 900 K, each with harmonic vibrations and any orderings of its own. The lowest is F1 from 100 to 900 K. The next is S29 at 300 K, 7.9 meV/atom higher, and F2 at 900 K, 7.4 meV/atom higher.

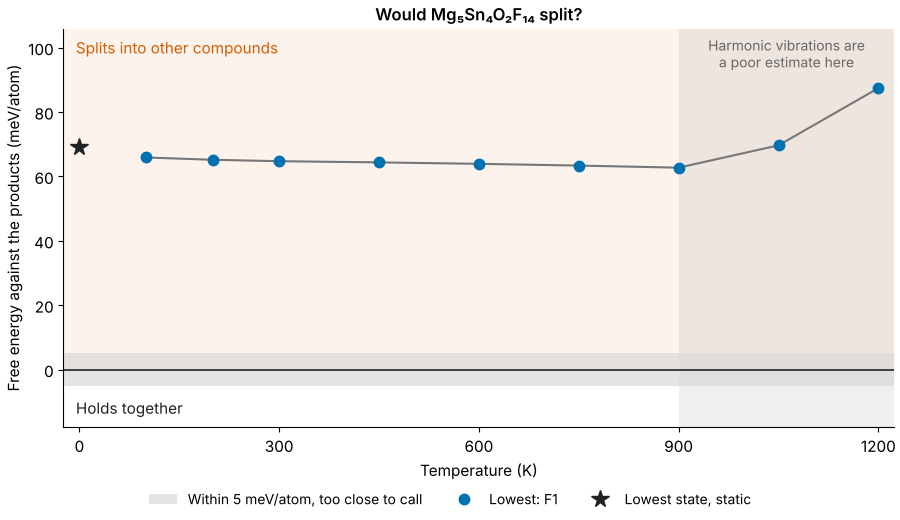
The free energy of the lowest polymorph against the lowest products at each temperature, in the learned potential with harmonic vibrations on both sides. It lies at +64.7 meV/atom at 300 K and +62.7 at 900 K. The products are MgF2 and Sn2OF2 at 300 K, and the same at 900 K. By 1200 K they are MgF2, SnO and SnF2 gas. They form no solid solutions, and nothing is allowed to melt.
